# Raman spectra of a single crystal: Mg3TeI10, polymorph S1

The nominal charges in Mg3TeI10 are Mg +2, Te +4 and I -1.

The modes are from r²SCAN+rVV10, and the response to a field from r²SCAN, in our DFT code.

A single crystal shows a mode's Raman tensor entry by entry. With the laser polarised along i and the analyser along j, a line's area goes as the square of the entry ij, summed over a degenerate mode's partners, times (ν₀ − ν)⁴ (n + 1)/ν, as in a powder. The tensors are those calculated for the Raman spectrum, in the Cartesian axes of the relaxed cell, and are printed in its log.

The largest area is that of the mode at 113 cm⁻¹ (Ag) in the geometry xx, where the squared entry is 117.3966 Å⁴/amu. With that as 100, at 532 nm and 300 K, the areas are:

| cm⁻¹ | Symmetry | xx | yy | zz | yz | xz | xy |
| --- | --- | --- | --- | --- | --- | --- | --- |
| 30.7 | Ag | 0.0 | 0.0 | 0.0 | 0.5 | 0.0 | 0.0 |
| 37.0 | Ag | 0.0 | 0.0 | 0.0 | 3.9 | 0.0 | 6.0 |
| 42.6 | Ag | 3.5 | 6.1 | 1.3 | 0.0 | 1.1 | 0.0 |
| 43.2 | Ag | 0.0 | 0.0 | 0.0 | 4.2 | 0.0 | 4.2 |
| 46.0 | Ag | 0.1 | 7.1 | 1.2 | 0.0 | 0.3 | 0.2 |
| 51.0 | Ag | 0.0 | 0.1 | 0.0 | 0.0 | 0.0 | 1.5 |
| 53.9 | Ag | 0.2 | 58.6 | 3.1 | 0.0 | 1.6 | 0.0 |
| 60.9 | Ag | 6.9 | 0.8 | 0.0 | 0.0 | 2.0 | 0.0 |
| 62.3 | Ag | 1.0 | 0.1 | 0.2 | 0.0 | 0.2 | 0.0 |
| 63.6 | Ag | 0.3 | 1.1 | 0.0 | 0.1 | 0.3 | 0.0 |
| 64.8 | Ag | 0.0 | 0.0 | 0.0 | 0.9 | 0.0 | 0.1 |
| 65.1 | Ag | 0.9 | 0.0 | 0.3 | 0.1 | 0.0 | 0.0 |
| 65.7 | Ag | 0.1 | 0.1 | 0.0 | 2.9 | 0.0 | 2.6 |
| 67.5 | Ag | 15.1 | 3.9 | 17.9 | 0.0 | 0.1 | 0.0 |
| 69.5 | Ag | 0.0 | 0.0 | 0.0 | 0.4 | 0.0 | 21.8 |
| 72.2 | Ag | 0.3 | 2.2 | 0.2 | 0.0 | 0.3 | 0.1 |
| 74.5 | Ag | 0.0 | 0.1 | 0.2 | 0.0 | 0.0 | 0.3 |
| 75.1 | Ag | 0.0 | 0.0 | 0.0 | 0.6 | 0.0 | 2.4 |
| 77.3 | Ag | 0.0 | 0.1 | 0.0 | 0.0 | 0.0 | 0.5 |
| 79.3 | Ag | 0.0 | 0.0 | 0.0 | 0.3 | 0.0 | 3.9 |
| 80.3 | Ag | 0.0 | 0.1 | 0.0 | 0.1 | 0.0 | 0.6 |
| 81.2 | Ag | 0.0 | 0.0 | 0.0 | 0.1 | 0.0 | 0.8 |
| 89.0 | Ag | 0.0 | 0.1 | 0.9 | 0.0 | 0.1 | 0.0 |
| 92.4 | Ag | 0.7 | 0.2 | 0.5 | 0.0 | 0.4 | 0.0 |
| 95.6 | Ag | 3.7 | 2.2 | 5.9 | 0.0 | 4.5 | 0.0 |
| 98.5 | Ag | 24.1 | 0.1 | 7.3 | 0.0 | 0.4 | 0.0 |
| 103.2 | Ag | 0.0 | 0.0 | 0.0 | 0.0 | 0.0 | 0.0 |
| 104.2 | Ag | 0.5 | 0.0 | 0.0 | 0.1 | 0.1 | 0.0 |
| 108.6 | Ag | 7.5 | 0.1 | 13.8 | 0.0 | 0.2 | 0.0 |
| 112.8 | Ag | 100.0 | 7.7 | 27.1 | 0.0 | 2.0 | 0.0 |
| 139.0 | Ag | 0.0 | 0.0 | 0.0 | 0.2 | 0.0 | 0.1 |
| 163.0 | Ag | 0.0 | 0.0 | 0.0 | 8.6 | 0.0 | 15.7 |
| 167.4 | Ag | 0.1 | 0.1 | 0.0 | 0.2 | 0.0 | 0.3 |
| 173.1 | Ag | 0.2 | 1.3 | 0.1 | 0.0 | 0.0 | 0.0 |
| 179.7 | Ag | 10.1 | 68.7 | 6.3 | 0.0 | 1.0 | 0.0 |
| 191.7 | Ag | 0.0 | 0.0 | 0.0 | 0.1 | 0.0 | 0.0 |
| 199.0 | Ag | 0.1 | 0.9 | 0.1 | 0.0 | 0.1 | 0.0 |
| 230.1 | Ag | 0.0 | 0.0 | 0.2 | 0.0 | 0.0 | 0.0 |
| 235.0 | Ag | 0.0 | 0.0 | 0.0 | 0.0 | 0.0 | 0.0 |

The Raman tensors are static ones, which hold for a laser well below the crystal's electronic transitions. On its k-mesh, r²SCAN+rVV10 gives a gap of 2.12 eV and a smallest direct gap of 2.16 eV. The r²SCAN run for the field gives a gap of 2.13 eV on its own mesh. The laser's 2.33 eV is above every gap calculated here, so the crystal is likely to absorb the light and scatter it resonantly.

These gaps are only a guide to where absorption starts, since semilocal functionals tend to make gaps too small, a k-mesh can miss the band edges, and excitons are left out. The modes' frequencies and symmetries don't depend on the laser, but the strengths are those of scattering far from resonance, and a spectrum measured with this laser may have different ones.

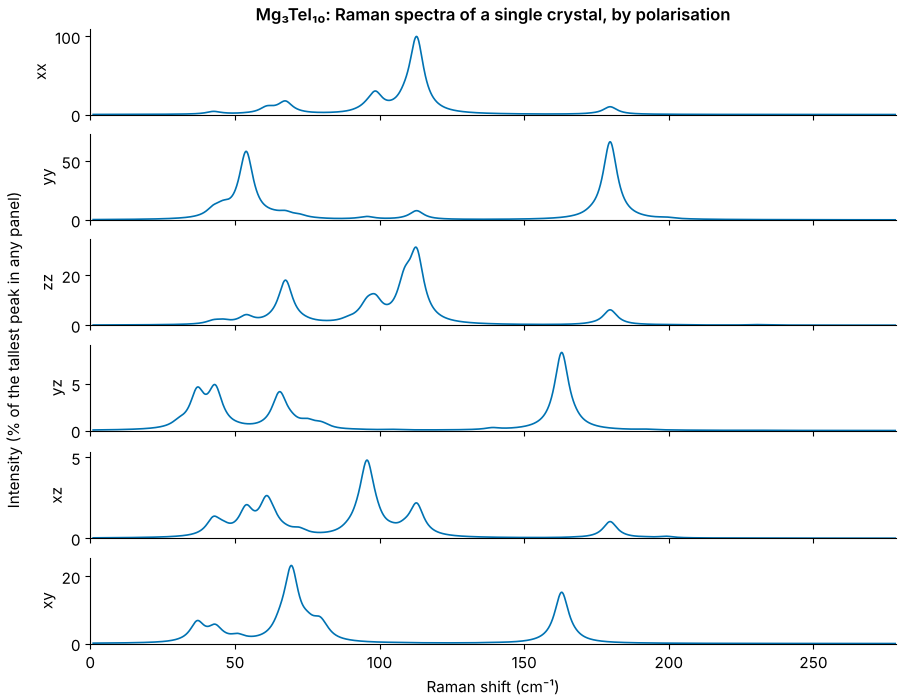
The Raman spectra of a single crystal of polymorph S1 of Mg3TeI10 at 532 nm and 300 K, with resonance left out. Each panel's two letters are the Cartesian axes along which the incoming and the scattered light are polarised, and each has its own scale. Lines are drawn 6 cm⁻¹ wide.
